# The vibrations of NaZn6Cu6Ag5I24

The nominal charges in NaZn6Cu6Ag5I24 are Na +1, Zn +2, Cu +1, Ag +1 and I -1. These are the harmonic vibrations of its low states, in a learned interatomic potential.

## S1, at 0.0 meV/atom

Harmonic phonons, in a supercell of 42 atoms: the mean frequency is 2.87 THz and the highest 5.77 THz.
At the few wave vectors tested for instability, no mode lies below 0.3i THz.
The zero-point energy is 17.8 meV/atom. The vibrational free energy is -75.2 meV/atom at 300 K and -483.6 at 900 K, with entropies of 5.98 and 9.24 k per atom.

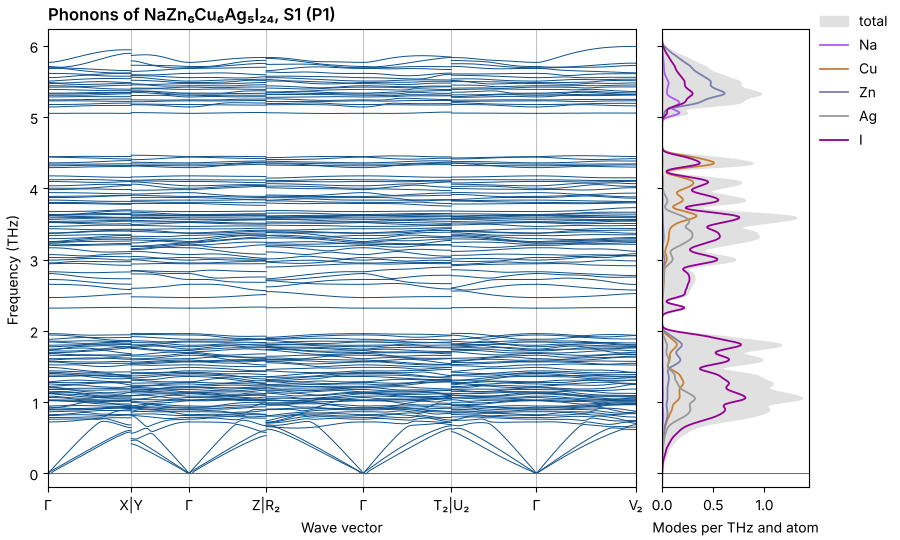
The phonon dispersion of S1, the lowest state, and its density of states by element, from finite displacements in a supercell of 336 atoms in the learned potential, with no splitting of longitudinal and transverse optical modes at Γ. No branch is imaginary. The top tenth of the frequency range, which ends near 6.0 THz, is 64% Zn and 29% I by kinetic energy, and the lowest 15% of the modes are 61% I and 23% Ag.

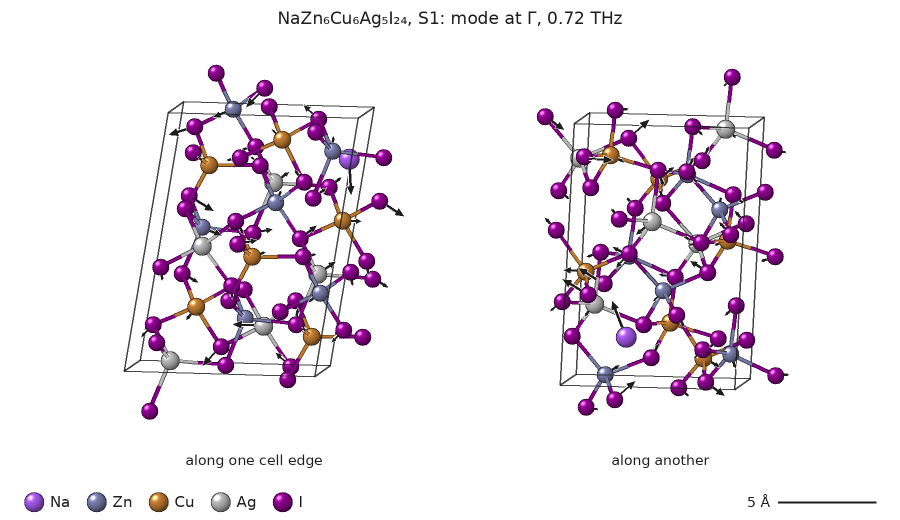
The lowest optical mode at Γ, in S1: 0.72 THz (24 cm⁻¹). By kinetic energy it is 65% I and 19% Ag. The arrows give the atoms' displacements, much enlarged and seen along two edges of the cell. Those under 15% of the largest are left out.

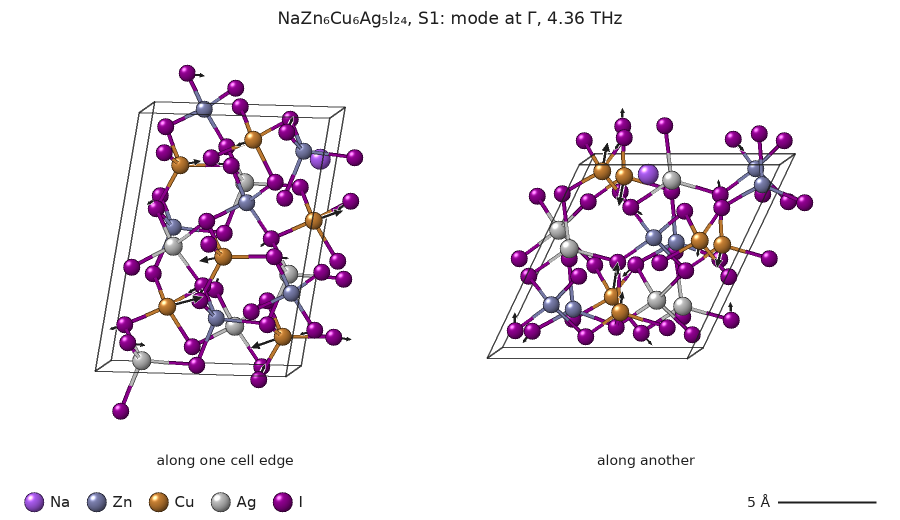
The mode at Γ in which Cu carries most of the motion, in S1: 4.36 THz (145 cm⁻¹). By kinetic energy it is 62% Cu and 38% I. The arrows give the atoms' displacements, much enlarged and seen along two edges of the cell. Those under 15% of the largest are left out.

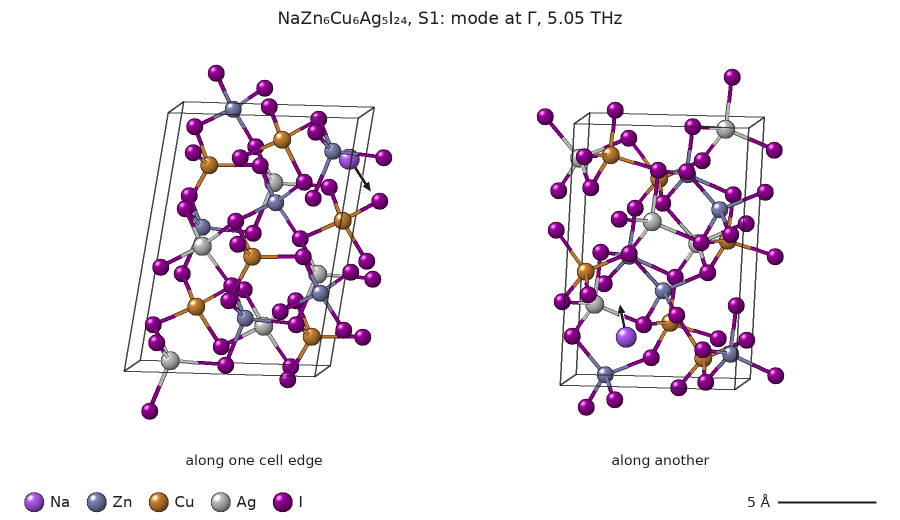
The mode at Γ in which Na carries most of the motion, in S1: 5.05 THz (169 cm⁻¹). By kinetic energy it is 71% Na and 20% I. The arrows give the atoms' displacements, much enlarged and seen along two edges of the cell. Those under 15% of the largest are left out.

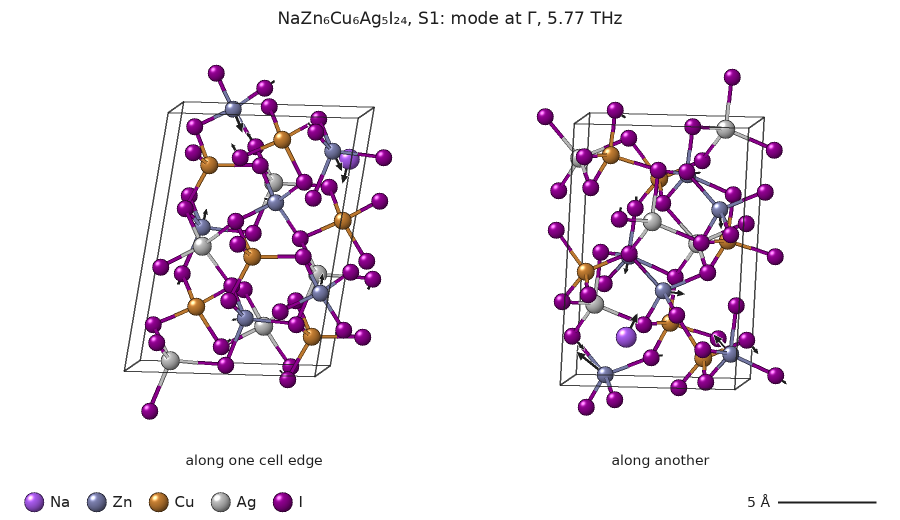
The highest mode at Γ, in S1: 5.77 THz (192 cm⁻¹). By kinetic energy it is 67% Zn and 28% I. The arrows give the atoms' displacements, much enlarged and seen along two edges of the cell. Those under 15% of the largest are left out.

## S3, at +0.1 meV/atom

Harmonic phonons, in a supercell of 42 atoms: the mean frequency is 2.89 THz and the highest 5.78 THz.
At the few wave vectors tested for instability, no mode lies below 0.3i THz.
The zero-point energy is 17.9 meV/atom. The vibrational free energy is -74.1 meV/atom at 300 K and -480.2 at 900 K, with entropies of 5.93 and 9.20 k per atom.

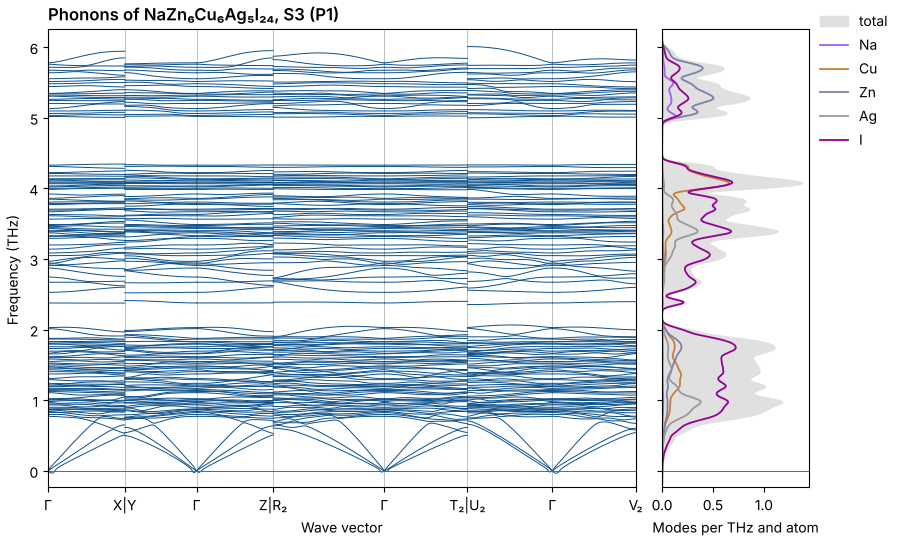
The phonon dispersion of S3, at +0.1 meV/atom, and its density of states by element, from finite displacements in a supercell of 336 atoms in the learned potential, with no splitting of longitudinal and transverse optical modes at Γ. No branch is imaginary by more than 0.1i THz. The top tenth of the frequency range, which ends near 6.0 THz, is 62% Zn and 28% I by kinetic energy, and the lowest 15% of the modes are 59% I and 27% Ag.

## S4, at +0.2 meV/atom

Harmonic phonons, in a supercell of 42 atoms: the mean frequency is 2.87 THz and the highest 5.81 THz.
At the few wave vectors tested for instability, no mode lies below 0.3i THz.
The zero-point energy is 17.8 meV/atom. The vibrational free energy is -75.3 meV/atom at 300 K and -483.9 at 900 K, with entropies of 5.98 and 9.25 k per atom.

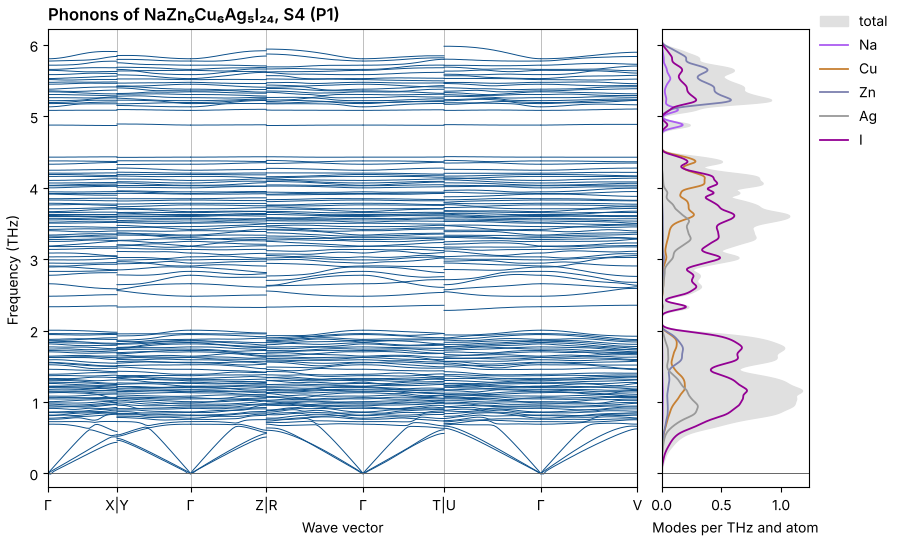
The phonon dispersion of S4, at +0.2 meV/atom, and its density of states by element, from finite displacements in a supercell of 336 atoms in the learned potential, with no splitting of longitudinal and transverse optical modes at Γ. No branch is imaginary. The top tenth of the frequency range, which ends near 6.0 THz, is 63% Zn and 29% I by kinetic energy, and the lowest 15% of the modes are 60% I and 25% Ag.
